# Isotope shifts of the vibrations: Rb3Cu2SeBr3, polymorph S1

The nominal charges in Rb3Cu2SeBr3 are Rb +1, Cu +1, Se -2 and Br -1.

The modes are from r²SCAN+rVV10, in our DFT code.

Changing an isotope changes the masses and leaves the force constants alone, so the shifts show which atoms each line belongs to. The dynamical matrix was built again from the force constants that were calculated for the vibrations at Γ, with each of the elements below in turn given another mass, and modes were paired by the overlap of their eigenvectors. A star marks a pair whose squared overlap is under 0.7, where the new mass mixes neighbouring modes and the shift means little. The masses are physical constants.

| Element | Usual mass (amu) | Substituted mass (amu) |
| --- | --- | --- |
| Cu | 63.546 | 64.928 |
| Se | 78.971 | 81.917 |
| Br | 79.904 | 80.916 |
| Rb | 85.468 | 86.909 |

| cm⁻¹ | Symmetry | Cu's share (%), and shift with ⁶⁵Cu (cm⁻¹) | Se's share (%), and shift with ⁸²Se (cm⁻¹) | Br's share (%), and shift with ⁸¹Br (cm⁻¹) | Rb's share (%), and shift with ⁸⁷Rb (cm⁻¹) |
| --- | --- | --- | --- | --- | --- |
| 9.3 | A | 24, -0.02 | 14, -0.02 | 30, -0.02 | 32, -0.03 |
| 12.1 | B | 1, 0.00 | 1, 0.00 | 47, -0.04 | 51, -0.05 |
| 15.0 | B | 40, -0.06 | 22, -0.06 | 18, -0.02 | 20, -0.02 |
| 15.4 | A | 4, -0.01 | 3, -0.01 | 39, -0.04 | 54, -0.07 |
| 20.1 | A | 10, -0.02 | 5, -0.02 | 43, -0.05 | 42, -0.07 |
| 22.7 | B | 1, 0.00 | 1, 0.00 | 45, -0.06 | 54, -0.10 |
| 23.3 | B | 22, -0.06 | 13, -0.06 | 32, -0.05 | 33, -0.06 |
| 25.4 | A | 2, -0.01 | 1, 0.00 | 47, -0.08 | 49, -0.11 |
| 28.6 | B | 3, -0.01 | 1, 0.00 | 39, -0.07 | 56, -0.14 |
| 29.2 | A | 2, -0.01 | 1, -0.01 | 47, -0.09 | 50, -0.12 |
| 30.9 | B | 4, -0.01 | 2, -0.01 | 51, -0.10 | 43, -0.11 |
| 31.4 | A | 4, -0.01 | 2, -0.01 | 46, -0.09 | 48, -0.13 |
| 35.3 | B | 7, -0.03 | 8, -0.05 | 42, -0.09 | 43, -0.13 |
| 35.5 | A | 1, 0.00 | 0, 0.00 | 48, -0.11 | 51, -0.15 |
| 35.7 | A | 2, -0.01 | 2, -0.01 | 45, -0.10 | 51, -0.15 |
| 39.9 | A | 4, -0.02 | 5, -0.04 | 47, -0.12 | 44, -0.15 |
| 42.5 | B | 28, -0.13 | 19, -0.15 | 26, -0.07 | 27, -0.10 |
| 42.5 | A | 20, -0.10 | 8, -0.07 | 35, -0.10 | 36, -0.13 |
| 43.2 | B | 2, -0.01 | 2, -0.01 | 43, -0.12 | 54, -0.19 |
| 45.5 | B | 3, -0.01 | 1, -0.01 | 49, -0.14 | 48, -0.18 |
| 45.9 | A | 15, -0.07 | 11, -0.09 | 37, -0.11 | 37, -0.14 |
| 48.7 | B | 18, -0.10 | 6, -0.05 | 40, -0.12 | 37, -0.15 |
| 49.6 | B | 16, -0.08 | 3, -0.03 | 40, -0.12 | 41, -0.17 |
| 51.1 | A | 14, -0.08 | 8, -0.07 | 35, -0.11 | 44, -0.19 |
| 51.8 | B | 4, -0.02 | 2, -0.02 | 43, -0.14 | 51, -0.22 |
| 52.9 | B | 12, -0.07 | 4, -0.03 | 40, -0.13 | 45, -0.20 |
| 54.2 | A | 2, -0.02 | 0, 0.00 | 48, -0.16 | 50, -0.23 |
| 54.8 | A | 38, -0.24 | 13, -0.13 | 24, -0.09 | 25, -0.12 |
| 56.4 | B | 1, 0.00 | 0, 0.00 | 52, -0.19 | 47, -0.22 |
| 56.8 | A | 32, -0.17 | 5, -0.05 | 32, -0.11 | 32, -0.15 |
| 57.9 | A | 5, -0.03 | 4, -0.04 | 34, -0.13 | 57, -0.28 |
| 60.5 | A | 5, -0.03 | 2, -0.02 | 44, -0.17 | 49, -0.25 |
| 60.8 | B | 20, -0.13 | 17, -0.19 | 23, -0.09 | 40, -0.21 |
| 61.7 | A | 12, -0.08 | 2, -0.02 | 30, -0.12 | 57, -0.29 |
| 66.4 | B | 18, -0.12 | 22, -0.26 | 9, -0.04 | 51, -0.28 |
| 69.2 | B | 4, -0.03 | 1, -0.01 | 52, -0.23 | 43, -0.25 |
| 69.8 | A | 62, -0.47 | 10, -0.13 | 8, -0.04 | 20, -0.11 |
| 72.5 | B | 4, -0.03 | 1, -0.02 | 77, -0.36 | 17, -0.12 |
| 73.5 | B | 3, -0.03 | 2, -0.02 | 46, -0.21 | 49, -0.29 |
| 73.8 | A | 8, -0.06 | 1, -0.02 | 80, -0.37 | 10, -0.06 |
| 77.3 | A | 25, -0.24 | 2, -0.04 | 33, -0.16 | 40, -0.26 |
| 78.4 | B | 69, -0.59 | 16, -0.24 | 8, -0.04 | 7, -0.05 |
| 78.9 | A | 7, -0.06 | 1, -0.01 | 55, -0.27 | 37, -0.24 |
| 79.7 | B | 21, -0.19 | 3, -0.05 | 43, -0.22 | 33, -0.22 |
| 81.4 | A | 53, -0.45 | 3, -0.05 | 22, -0.11 | 21, -0.15 |
| 82.3 | B | 56, -0.48 | 12, -0.18 | 18, -0.09 | 14, -0.10 |
| 83.4 | A | 12, -0.09 | 1, -0.01 | 33, -0.17 | 54, -0.37 |
| 84.7 | B | 10, -0.07 | 1, -0.02 | 48, -0.25 | 41, -0.28 |
| 87.0 | A | 4, -0.04 | 1, -0.02 | 35, -0.19 | 60, -0.43 |
| 87.8 | B | 3, -0.02 | 1, -0.01 | 35, -0.20 | 62, -0.47 |
| 89.7 | A | 0, 0.00 | 0, 0.00 | 52, -0.29 | 47, -0.35 |
| 90.7 | B | 2, -0.02 | 1, -0.01 | 33, -0.18 | 65, -0.48 |
| 93.0 | A | 3, -0.03 | 4, -0.08 | 43, -0.25 | 50, -0.39 |
| 93.3 | B | 0, 0.00 | 0, 0.00 | 48, -0.28 | 51, -0.39 |
| 94.7 | B | 2, -0.02 | 0, 0.00 | 50, -0.30 | 47, -0.37 |
| 94.7 | A | 24, -0.25 | 22, -0.39 | 28, -0.17 | 27, -0.21 |
| 95.4 | A | 3, -0.03 | 1, -0.02 | 53, -0.31 | 43, -0.34 |
| 96.2 | B | 6, -0.06 | 1, -0.02 | 50, -0.30 | 43, -0.34 |
| 96.7 | B | 2, -0.02 | 1, -0.01 | 52, -0.32 | 45, -0.36 |
| 97.6 | A | 3, -0.03 | 3, -0.06 | 49, -0.30 | 45, -0.37 |
| 98.0 | A | 1, -0.01 | 0, -0.01 | 49, -0.30 | 49, -0.40 |
| 98.3 | A | 2, -0.02 | 2, -0.03 | 50, -0.31 | 47, -0.38 |
| 98.4 | B | 1, -0.01 | 0, -0.01 | 51, -0.31 | 48, -0.39 |
| 99.6 | B | 2, -0.02 | 1, -0.01 | 51, -0.32 | 47, -0.39 |
| 99.6 | A | 2, -0.03 | 2, -0.05 | 48, -0.30 | 47, -0.39 |
| 100.2 | A | 6, -0.07 | 7, -0.14 | 46, -0.29 | 42, -0.35 |
| 100.7 | B | 10, -0.11 | 2, -0.03 | 49, -0.31 | 40, -0.34 |
| 100.9 | B | 2, -0.02 | 1, -0.01 | 50, -0.32 | 47, -0.39 |
| 101.2 | A | 2, -0.02 | 2, -0.04 | 48, -0.30 | 49, -0.41 |
| 101.7 | A | 11, -0.12 | 13, -0.22 | 41, -0.26 | 35, -0.29 |
| 102.0 | B | 0, 0.00 | 0, 0.00 | 48, -0.31 | 51, -0.43 |
| 102.5 | A | 0, 0.00 | 0, -0.01 | 48, -0.31 | 52, -0.44 |
| 103.0 | B | 0, 0.00 | 0, 0.00 | 47, -0.31 | 53, -0.45 |
| 103.4 | B | 4, -0.04 | 1, -0.01 | 51, -0.33 | 44, -0.38 |
| 103.9 | A | 24, -0.27 | 16, -0.28 | 32, -0.21 | 28, -0.24 |
| 107.1 | A | 24, -0.29 | 23, -0.46 | 25, -0.18 | 28, -0.25 |
| 107.6 | B | 35, -0.42 | 4, -0.08 | 29, -0.20 | 33, -0.29 |
| 108.7 | A | 26, -0.30 | 13, -0.22 | 37, -0.25 | 24, -0.21 |
| 110.5 | B | 24, -0.27 | 3, -0.06 | 35, -0.24 | 38, -0.35 |
| 114.2 | A | 47, -0.57 | 32, -0.67 | 11, -0.08 | 11, -0.10 |
| 115.0 | B | 61, -0.74 | 8, -0.18 | 17, -0.12 | 14, -0.13 |
| 120.8 | A | 30, -0.41 | 7, -0.14 | 32, -0.24 | 31, -0.31 |
| 122.0 | A | 73, -0.95 | 19, -0.40 | 5, -0.03 | 3, -0.03 |
| 124.0 | B | 15, -0.21 | 2, -0.04 | 43, -0.33 | 41, -0.42 |
| 128.0 | B | 81, -1.09 | 12, -0.29 | 4, -0.03 | 3, -0.03 |
| 128.5 | A | 19, -0.27 | 2, -0.06 | 40, -0.32 | 39, -0.41 |
| 134.3 | B | 63, -0.91 | 26, -0.66 | 8, -0.07 | 3, -0.03 |
| 135.7 | A | 46, -0.65 | 19, -0.49 | 20, -0.17 | 15, -0.17 |
| 142.4 | B | 55, -0.83 | 9, -0.23 | 32, -0.28 | 5, -0.06 |
| 151.0 | A | 93, -1.51 | 5, -0.14 | 1, -0.01 | 0, 0.00 |
| 161.3 | A | 25, -0.42 | 72, -2.08 | 3, -0.03 | 0, 0.00 |
| 164.9 | B | 26, -0.45 | 72, -2.13 | 1, -0.01 | 1, -0.01 |
| 180.2 | B | 32, -0.68 | 68, -2.34 | 0, -0.01 | 0, -0.01 |
| 184.9 | B | 31, -0.72 | 65, -2.41 | 4, -0.04 | 0, 0.00 |
| 188.1 | B | 65, -1.14 | 34, -0.83 | 0, 0.00 | 0, 0.00 |
| 192.4 | A | 61, -1.25 | 13, -0.44 | 25, -0.30 | 1, -0.01 |
| 200.6 | B | 80, -1.71 | 6, -0.21 | 14, -0.17 | 1, -0.01 |
| 216.6 | A | 7, -0.17 | 92, -3.64 | 0, 0.00 | 1, -0.01 |
| 222.7 | A | 68, -1.61 | 31, -1.23 | 1, -0.01 | 0, 0.00 |
| 246.2 | A | 76, -1.99 | 24, -1.04 | 0, -0.01 | 0, 0.00 |
| 256.9 | B | 69, -1.90 | 31, -1.42 | 0, 0.00 | 0, 0.00 |
| 257.1 | A | 72, -1.96 | 28, -1.30 | 0, 0.00 | 0, 0.00 |
| 273.3 | B | 62, -1.80 | 38, -1.87 | 0, 0.00 | 0, 0.00 |
| 297.8 | B | 66, -2.10 | 34, -1.80 | 0, 0.00 | 0, 0.00 |
| 303.1 | A | 65, -2.12 | 35, -1.88 | 0, 0.00 | 0, 0.00 |

For a small change of mass, or a mode that the element dominates, and unless the mode mixes with a near one of its own symmetry, a shift is close to ω[√(1 − s(1 − m/m′)) − 1], where m and m′ are the two masses and s is the element's share of the kinetic energy. That is exact for a diatomic molecule, and for any mode to first order in the change of mass. For the mode at 217 cm⁻¹ (A) with ⁸²Se that is 216.6 × [√(1 − 0.925 × 0.0360) − 1] = -3.63 cm⁻¹, against -3.64 from the whole matrix. The shifts are harmonic, and leave out the change of volume and the disorder of a mixture of isotopes.

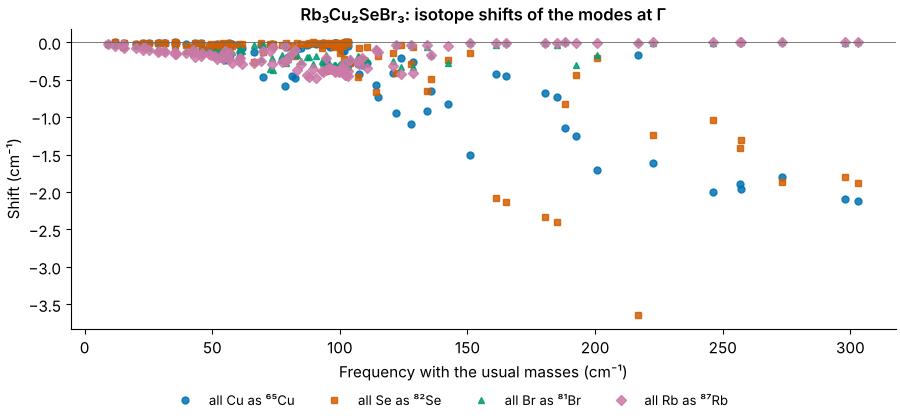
How far each real mode at Γ of polymorph S1 of Rb3Cu2SeBr3 moves when all atoms of one element are given another isotope's mass.
